# Thermal conductivity of the lattice: TlAgAs3AuO9, polymorph S32

The DFT runs are in VASP (r²SCAN+rVV10).

The nominal charges in TlAgAs3AuO9 are Tl +1, Ag +1, As +5, Au +1 and O -2.

The phonons here are calculated in the learned interatomic potential that was used for the structure search.

Phonons carry heat in two ways. Each mode travels as a particle until it is scattered, which gives κ = Σ c·v·v·τ/V from its heat capacity c, group velocity v and lifetime τ. Where branches lie closer together than their widths, heat also passes between them like a wave. That second part, the coherence, comes from the terms of the Green–Kubo formula that join two different branches at one wave vector, each weighted by a Lorentzian of their difference in frequency with the sum of their widths. It is negligible in simple crystals, but its share grows with temperature, and it can dominate in large or soft cells. Both need the modes' widths, and so the cubic part of the energy.

Polymorph S32's values are those of ordering S32 (C2/m, 30 atoms) alone. It stands for 100% of the weight at 300 K, which is its own and that of any other orderings that weren't calculated and are assigned to it. It is periodic, so disorder among the sites isn't included.

## Polymorph S32

The structure (30 atoms in the primitive cell) is at rest in the potential, and its harmonic constants come from a supercell of 3510 atoms.

### How anharmonic it is

Six supercells were drawn at each temperature from the harmonic phonons' own distribution of displacements, with zero-point motion and without modes under 0.3 THz. The measure is the rms of the force that the harmonic constants miss, over the rms of the whole force. The test's supercell is smaller than the phonons', and has harmonic constants of its own. Perturbation theory is taken here to be rough where that passes 0.4.

| T (K) | All atoms | O | As | Ag | Au | Tl |
| --- | --- | --- | --- | --- | --- | --- |
| 100 | 0.166 | 0.161 | 0.175 | 0.171 | 0.153 | 0.163 |
| 300 | 0.192 | 0.186 | 0.196 | 0.243 | 0.207 | 0.242 |
| 600 | 0.257 | 0.245 | 0.261 | 0.352 | 0.268 | 0.352 |

### Third-order force constants

Each atom of the primitive cell was moved by ±0.03 Å along each axis, together with each atom within 4.99 Å of it, in a supercell of 180 atoms. That took 45,792 supercells. From the force F on a third atom, Φ = −[F(+,+) − F(+,−) − F(−,+) + F(−,−)]/(4h²), where h is the step. The constants were kept for the 26,820 ordered sets of three atoms, the first in the primitive cell, that all lie within that range of one another. They should not depend on the order of the three, and averaging over the orders changed them by 0.29%. They should also sum to zero over any one atom, since moving the whole crystal costs nothing. The cut-off breaks that rule slightly, and restoring it changed them by 1.12%.

### Widths

A mode decays into two others, or merges with one, at a rate given by the golden rule, and its width is that rate over 2π. The sum runs over a mesh of 180 wave vectors, of which 60 are distinct, with tetrahedra for the conservation of energy. Natural isotopes add a width that doesn't depend on temperature. Widths here are full widths in THz, and a lifetime is τ = 1/(2π × width). These are the optical modes at Γ. The rule fails for a mode that is wider than its frequency, and overstates the isotopes' width in a flat branch. No separate long-range electric term is added to the phonons, so the splitting of longitudinal from transverse optical modes is missing at Γ and rough near it.

| Mode | THz | Width at 100 K | 300 K | 600 K | From isotopes | Lifetime at 300 K (ps) |
| --- | --- | --- | --- | --- | --- | --- |
| 4 | 1.28 | 0.0054 | 0.0179 | 0.0363 | 0.0001 | 8.83 |
| 5 | 1.44 | 0.0045 | 0.0151 | 0.0307 | 0.0003 | 10.4 |
| 6 | 1.50 | 0.0038 | 0.0127 | 0.0258 | 0.0000 | 12.5 |
| 7 | 1.67 | 0.0029 | 0.0102 | 0.0211 | 0.0002 | 15.3 |
| 8 | 1.76 | 0.0068 | 0.0225 | 0.0458 | 0.0002 | 7.01 |
| 9 | 1.88 | 0.0056 | 0.0194 | 0.0396 | 0.0001 | 8.16 |
| 10 | 2.14 | 0.0033 | 0.0114 | 0.0234 | 0.0001 | 13.8 |
| 11 | 2.18 | 0.0034 | 0.0121 | 0.0251 | 0.0001 | 13.0 |
| 12 | 2.34 | 0.0039 | 0.0139 | 0.0289 | 0.0001 | 11.4 |
| 13 | 2.41 | 0.0062 | 0.0195 | 0.0396 | 0.0000 | 8.14 |
| 14 | 2.52 | 0.0044 | 0.0159 | 0.0340 | 0.0000 | 10.0 |
| 15 | 2.86 | 0.0110 | 0.0339 | 0.0686 | 0.0000 | 4.70 |
| 16 | 3.00 | 0.0074 | 0.0249 | 0.0520 | 0.0000 | 6.39 |
| 17 | 3.06 | 0.0074 | 0.0258 | 0.0544 | 0.0006 | 6.04 |
| 18 | 3.20 | 0.0128 | 0.0420 | 0.0872 | 0.0006 | 3.74 |
| 19 | 3.27 | 0.0147 | 0.0452 | 0.0916 | 0.0004 | 3.49 |
| 20 | 3.71 | 0.0192 | 0.0651 | 0.1376 | 0.0001 | 2.44 |
| 21 | 4.65 | 0.0066 | 0.0383 | 0.0903 | 0.0000 | 4.16 |
| 22 | 4.97 | 0.0085 | 0.0355 | 0.0780 | 0.0000 | 4.49 |
| 23 | 5.06 | 0.0039 | 0.0267 | 0.0668 | 0.0000 | 5.96 |
| 24 | 5.63 | 0.0083 | 0.0403 | 0.0931 | 0.0000 | 3.95 |
| 25 | 6.32 | 0.0074 | 0.0632 | 0.1602 | 0.0000 | 2.52 |
| 26 | 6.65 | 0.0154 | 0.0680 | 0.1577 | 0.0003 | 2.33 |
| 27 | 6.80 | 0.0090 | 0.0472 | 0.1088 | 0.0001 | 3.37 |
| 28 | 7.25 | 0.0096 | 0.0450 | 0.1019 | 0.0000 | 3.53 |
| 29 | 7.30 | 0.0118 | 0.0579 | 0.1342 | 0.0002 | 2.74 |
| 30 | 7.36 | 0.0114 | 0.0538 | 0.1214 | 0.0000 | 2.96 |
| 31 | 7.36 | 0.0143 | 0.0612 | 0.1370 | 0.0000 | 2.60 |
| 32 | 7.47 | 0.0080 | 0.0417 | 0.0951 | 0.0000 | 3.81 |
| 33 | 8.25 | 0.0184 | 0.0900 | 0.2057 | 0.0002 | 1.76 |
| 34 | 8.45 | 0.0141 | 0.0673 | 0.1551 | 0.0009 | 2.33 |
| 35 | 8.58 | 0.0162 | 0.0722 | 0.1614 | 0.0005 | 2.19 |
| 36 | 8.75 | 0.0124 | 0.0741 | 0.1737 | 0.0007 | 2.13 |
| 37 | 8.77 | 0.0223 | 0.0938 | 0.2069 | 0.0008 | 1.68 |
| 38 | 9.09 | 0.0076 | 0.0444 | 0.1028 | 0.0008 | 3.52 |
| 39 | 9.35 | 0.0204 | 0.0727 | 0.1578 | 0.0009 | 2.16 |
| 40 | 9.78 | 0.0234 | 0.0708 | 0.1477 | 0.0009 | 2.22 |
| 41 | 10.22 | 0.0329 | 0.1092 | 0.2328 | 0.0019 | 1.43 |
| 42 | 10.34 | 0.0341 | 0.1265 | 0.2725 | 0.0004 | 1.25 |
| 43 | 10.50 | 0.0151 | 0.0540 | 0.1175 | 0.0007 | 2.91 |
| 44 | 10.88 | 0.0136 | 0.0545 | 0.1207 | 0.0003 | 2.90 |
| 45 | 11.29 | 0.0159 | 0.0850 | 0.1971 | 0.0003 | 1.87 |
| 46 | 11.43 | 0.0183 | 0.0840 | 0.1897 | 0.0004 | 1.89 |
| 47 | 12.07 | 0.0275 | 0.0903 | 0.1936 | 0.0001 | 1.76 |
| 48 | 12.08 | 0.0511 | 0.1655 | 0.3486 | 0.0000 | 0.961 |
| 49 | 12.13 | 0.0207 | 0.0732 | 0.1590 | 0.0001 | 2.17 |
| 50 | 12.34 | 0.0264 | 0.1049 | 0.2295 | 0.0000 | 1.52 |
| 51 | 12.36 | 0.0373 | 0.1358 | 0.2911 | 0.0001 | 1.17 |
| 52 | 12.37 | 0.0298 | 0.1211 | 0.2662 | 0.0000 | 1.31 |
| 53 | 14.02 | 0.0293 | 0.0926 | 0.1953 | 0.0015 | 1.69 |
| 54 | 14.93 | 0.1017 | 0.3344 | 0.7217 | 0.0007 | 0.475 |
| 55 | 15.34 | 0.0487 | 0.1358 | 0.2822 | 0.0008 | 1.17 |
| 56 | 15.35 | 0.0618 | 0.2204 | 0.4739 | 0.0010 | 0.719 |
| 57 | 15.93 | 0.0899 | 0.2488 | 0.5143 | 0.0046 | 0.628 |
| 58 | 16.10 | 0.1060 | 0.3457 | 0.7465 | 0.0014 | 0.459 |
| 59 | 16.42 | 0.0510 | 0.1543 | 0.3167 | 0.0006 | 1.03 |
| 60 | 16.82 | 0.0923 | 0.2528 | 0.5173 | 0.0015 | 0.626 |
| 61 | 17.23 | 0.0742 | 0.1828 | 0.3650 | 0.0022 | 0.860 |
| 62 | 17.64 | 0.0829 | 0.1830 | 0.3545 | 0.0070 | 0.837 |
| 63 | 17.70 | 0.1176 | 0.2796 | 0.5576 | 0.0034 | 0.562 |
| 64 | 17.91 | 0.1072 | 0.2530 | 0.4992 | 0.0019 | 0.625 |
| 65 | 18.08 | 0.1028 | 0.2329 | 0.4553 | 0.0055 | 0.668 |
| 66 | 18.23 | 0.0845 | 0.2050 | 0.4057 | 0.0021 | 0.769 |
| 67 | 18.41 | 0.1326 | 0.2865 | 0.5548 | 0.0008 | 0.554 |
| 68 | 18.48 | 0.0922 | 0.2178 | 0.4282 | 0.0075 | 0.706 |
| 69 | 18.50 | 0.0777 | 0.1697 | 0.3279 | 0.0008 | 0.933 |
| 70 | 19.50 | 0.1048 | 0.2173 | 0.4130 | 0.0016 | 0.727 |
| 71 | 19.52 | 0.1113 | 0.2339 | 0.4465 | 0.0010 | 0.677 |
| 72 | 19.52 | 0.1041 | 0.2344 | 0.4557 | 0.0037 | 0.669 |
| 73 | 19.67 | 0.1127 | 0.2432 | 0.4676 | 0.0040 | 0.644 |
| 74 | 19.92 | 0.1136 | 0.2399 | 0.4591 | 0.0030 | 0.655 |
| 75 | 20.43 | 0.1044 | 0.2383 | 0.4621 | 0.0011 | 0.665 |
| 76 | 20.45 | 0.1116 | 0.2349 | 0.4475 | 0.0056 | 0.662 |
| 77 | 21.52 | 0.1330 | 0.2425 | 0.4437 | 0.0014 | 0.653 |
| 78 | 21.73 | 0.1499 | 0.2583 | 0.4652 | 0.0009 | 0.614 |
| 79 | 22.14 | 0.1076 | 0.1890 | 0.3414 | 0.0140 | 0.784 |
| 80 | 22.18 | 0.0944 | 0.1733 | 0.3169 | 0.0230 | 0.811 |
| 81 | 22.37 | 0.0956 | 0.1621 | 0.2901 | 0.0099 | 0.925 |
| 82 | 22.48 | 0.0971 | 0.1613 | 0.2870 | 0.0071 | 0.945 |
| 83 | 22.86 | 0.1170 | 0.1929 | 0.3420 | 0.0403 | 0.682 |
| 84 | 22.86 | 0.1793 | 0.2853 | 0.5014 | 0.0307 | 0.504 |
| 85 | 23.18 | 0.2371 | 0.3838 | 0.6764 | 0.0512 | 0.366 |
| 86 | 23.29 | 0.2718 | 0.4307 | 0.7550 | 0.0319 | 0.344 |
| 87 | 23.30 | 0.1553 | 0.2509 | 0.4418 | 0.0400 | 0.547 |
| 88 | 23.31 | 0.1480 | 0.2384 | 0.4196 | 0.0400 | 0.572 |
| 89 | 23.60 | 0.1950 | 0.3088 | 0.5404 | 0.0018 | 0.512 |
| 90 | 23.75 | 0.1806 | 0.2866 | 0.5017 | 0.0256 | 0.510 |

Over the whole mesh at 300 K, with the branches numbered by frequency and the means weighted by heat capacity:

| Branch | Mean THz | Heat capacity (kJ/(m³ K)) | Mean speed (km/s) | Mean width (THz) | Particle conductivity (mW/(m K)) |
| --- | --- | --- | --- | --- | --- |
| 1 | 1.10 | 35.5 | 0.995 | 0.0104 | 731.6 |
| 2 | 1.24 | 35.8 | 0.658 | 0.0118 | 434.5 |
| 3 | 1.37 | 35.8 | 0.484 | 0.0130 | 158.8 |
| 4 | 1.46 | 36.0 | 0.306 | 0.0144 | 51.3 |
| 5 | 1.55 | 36.0 | 0.330 | 0.0139 | 40.9 |
| 6 | 1.64 | 36.0 | 0.405 | 0.0138 | 39.9 |
| 7 | 1.77 | 35.9 | 0.404 | 0.0132 | 36.9 |
| 8 | 1.88 | 35.9 | 0.508 | 0.0136 | 68.3 |
| 9 | 2.03 | 35.8 | 0.586 | 0.0123 | 102.8 |
| 10 | 2.18 | 35.8 | 0.460 | 0.0114 | 69.6 |
| 11 | 2.28 | 35.8 | 0.477 | 0.0117 | 62.8 |
| 12 | 2.45 | 35.7 | 0.818 | 0.0189 | 127.3 |
| 13 | 2.63 | 35.6 | 0.989 | 0.0307 | 110.2 |
| 14 | 2.84 | 35.5 | 1.035 | 0.0348 | 102.7 |
| 15 | 3.00 | 35.5 | 0.698 | 0.0427 | 47.3 |
| 16 | 3.14 | 35.4 | 0.755 | 0.0405 | 73.3 |
| 17 | 3.25 | 35.4 | 0.572 | 0.0416 | 31.1 |
| 18 | 3.42 | 35.3 | 1.131 | 0.0379 | 142.1 |
| 19 | 3.63 | 35.2 | 1.569 | 0.0337 | 199.1 |
| 20 | 3.94 | 35.0 | 2.084 | 0.0382 | 357.5 |
| 21 | 4.22 | 34.8 | 1.953 | 0.0402 | 275.0 |
| 22 | 4.65 | 34.5 | 2.578 | 0.0396 | 496.8 |
| 23 | 5.12 | 34.2 | 1.023 | 0.0465 | 85.4 |
| 24 | 5.41 | 34.0 | 0.873 | 0.0441 | 62.1 |
| 25 | 5.76 | 33.7 | 1.672 | 0.0482 | 181.9 |
| 26 | 6.16 | 33.4 | 1.791 | 0.0459 | 261.2 |
| 27 | 6.51 | 33.1 | 1.250 | 0.0511 | 124.8 |
| 28 | 6.75 | 32.8 | 1.365 | 0.0556 | 92.7 |
| 29 | 6.97 | 32.6 | 1.678 | 0.0569 | 147.7 |
| 30 | 7.27 | 32.3 | 1.615 | 0.0562 | 151.4 |
| 31 | 7.85 | 31.8 | 0.701 | 0.0708 | 19.3 |
| 32 | 8.03 | 31.6 | 0.744 | 0.0659 | 27.9 |
| 33 | 8.34 | 31.2 | 0.889 | 0.0679 | 30.7 |
| 34 | 8.59 | 31.0 | 0.765 | 0.0679 | 21.8 |
| 35 | 8.80 | 30.7 | 0.629 | 0.0733 | 11.7 |
| 36 | 8.95 | 30.6 | 0.652 | 0.0724 | 22.7 |
| 37 | 9.13 | 30.4 | 1.168 | 0.0746 | 56.5 |
| 38 | 9.36 | 30.1 | 1.256 | 0.0686 | 63.6 |
| 39 | 9.62 | 29.8 | 0.994 | 0.0722 | 35.6 |
| 40 | 9.84 | 29.5 | 0.639 | 0.0707 | 14.5 |
| 41 | 10.01 | 29.3 | 0.570 | 0.0767 | 8.4 |
| 42 | 10.17 | 29.1 | 0.707 | 0.0756 | 12.8 |
| 43 | 10.29 | 29.0 | 0.838 | 0.0687 | 25.2 |
| 44 | 10.41 | 28.8 | 1.116 | 0.0672 | 37.0 |
| 45 | 10.74 | 28.4 | 1.783 | 0.0773 | 76.5 |
| 46 | 10.96 | 28.2 | 2.132 | 0.0911 | 89.1 |
| 47 | 11.40 | 27.6 | 1.826 | 0.1057 | 68.1 |
| 48 | 11.61 | 27.3 | 2.101 | 0.1211 | 72.0 |
| 49 | 12.46 | 26.2 | 1.196 | 0.0982 | 26.1 |
| 50 | 12.85 | 25.7 | 1.324 | 0.1134 | 28.8 |
| 51 | 13.08 | 25.4 | 1.436 | 0.1217 | 28.2 |
| 52 | 13.62 | 24.7 | 1.993 | 0.1156 | 63.8 |
| 53 | 14.20 | 23.9 | 1.142 | 0.1068 | 21.1 |
| 54 | 14.92 | 23.0 | 1.187 | 0.1755 | 17.5 |
| 55 | 15.24 | 22.5 | 0.606 | 0.2566 | 3.5 |
| 56 | 15.60 | 22.1 | 0.658 | 0.2948 | 2.2 |
| 57 | 15.98 | 21.5 | 0.443 | 0.2903 | 1.2 |
| 58 | 16.26 | 21.2 | 0.893 | 0.2960 | 3.7 |
| 59 | 16.60 | 20.7 | 0.611 | 0.2242 | 2.4 |
| 60 | 16.87 | 20.4 | 1.063 | 0.2462 | 5.9 |
| 61 | 17.35 | 19.7 | 0.763 | 0.2541 | 3.6 |
| 62 | 17.48 | 19.6 | 0.746 | 0.2547 | 2.9 |
| 63 | 17.63 | 19.4 | 0.673 | 0.2389 | 2.5 |
| 64 | 17.74 | 19.2 | 0.585 | 0.2337 | 2.1 |
| 65 | 17.92 | 19.0 | 0.667 | 0.2346 | 2.4 |
| 66 | 18.07 | 18.8 | 0.480 | 0.2340 | 1.3 |
| 67 | 18.19 | 18.7 | 0.536 | 0.1982 | 1.8 |
| 68 | 18.44 | 18.3 | 0.643 | 0.1862 | 3.0 |
| 69 | 18.71 | 18.0 | 1.077 | 0.1801 | 7.8 |
| 70 | 19.32 | 17.2 | 1.006 | 0.2474 | 5.3 |
| 71 | 19.60 | 16.9 | 0.529 | 0.2543 | 1.2 |
| 72 | 19.77 | 16.7 | 0.680 | 0.2480 | 2.2 |
| 73 | 19.93 | 16.5 | 0.821 | 0.2440 | 3.0 |
| 74 | 20.19 | 16.2 | 1.281 | 0.2321 | 12.9 |
| 75 | 20.52 | 15.8 | 0.575 | 0.2370 | 2.1 |
| 76 | 21.12 | 15.1 | 1.233 | 0.2177 | 10.1 |
| 77 | 21.46 | 14.7 | 1.554 | 0.2297 | 11.8 |
| 78 | 21.90 | 14.2 | 0.733 | 0.2158 | 2.8 |
| 79 | 22.16 | 13.9 | 0.282 | 0.2118 | 0.5 |
| 80 | 22.23 | 13.8 | 0.368 | 0.2068 | 1.0 |
| 81 | 22.41 | 13.6 | 0.358 | 0.2052 | 1.2 |
| 82 | 22.59 | 13.4 | 0.424 | 0.2007 | 2.1 |
| 83 | 22.83 | 13.2 | 0.167 | 0.2831 | 0.1 |
| 84 | 22.93 | 13.1 | 0.249 | 0.2592 | 0.4 |
| 85 | 23.19 | 12.8 | 0.130 | 0.3857 | 0.0 |
| 86 | 23.31 | 12.7 | 0.256 | 0.3849 | 0.2 |
| 87 | 23.38 | 12.6 | 0.237 | 0.3551 | 0.1 |
| 88 | 23.48 | 12.5 | 0.585 | 0.3143 | 1.8 |
| 89 | 23.90 | 12.1 | 0.616 | 0.3976 | 0.9 |
| 90 | 23.98 | 12.0 | 0.813 | 0.3906 | 3.4 |

The heat capacity comes to 2.33 MJ/(m³ K), and the last column to 5.86 W/(m K). The mean mode moves at 0.96 km/s and has a width of 0.10 THz, against a mean spacing between branches of 24.64/90 = 0.27 THz. Weighted by the particle conductivity, the median speed is 2.71 km/s, the median lifetime 5.6 ps and the median mean free path 16 nm.

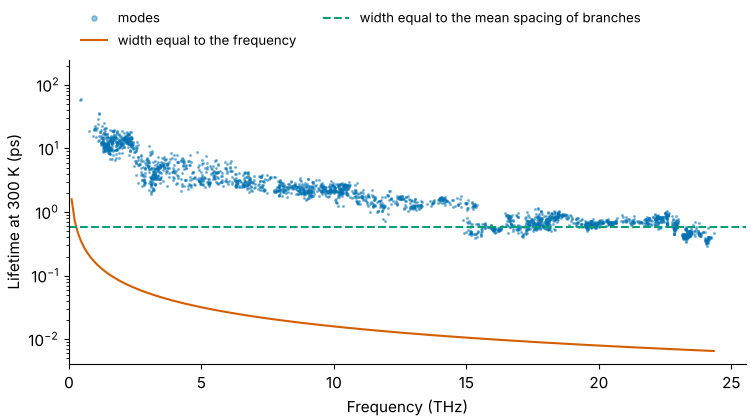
The lifetimes at 300 K of 2,500 modes of S32, picked at random from the mesh's distinct wave vectors. Modes below the dashed line overlap their neighbours, as do some above it where branches crowd. Below the solid line a mode would hardly oscillate, and none of those drawn lies there.

### The conductivity

Conductivities are in W/(m K). x, y and z are the Cartesian axes in which the conventional cell's unit vectors are a = (1.000, 0.000, 0.000), b = (0.000, 1.000, 0.000), c = (−0.230, 0.000, 0.973).

| T (K) | xx | yy | zz | yz | xz | xy | Mean as particles | Mean between branches | Mean in total | Width ÷ frequency, capped at 100%, mean by heat capacity |
| --- | --- | --- | --- | --- | --- | --- | --- | --- | --- | --- |
| 50 | 24.680 | 19.439 | 22.826 | 0.000 | 0.447 | 0.000 | 22.275 | 0.040 | 22.315 | 0.1% |
| 100 | 18.544 | 16.904 | 12.728 | 0.000 | −0.306 | 0.000 | 15.908 | 0.151 | 16.059 | 0.2% |
| 150 | 13.805 | 13.180 | 8.665 | 0.000 | −0.252 | 0.000 | 11.605 | 0.278 | 11.883 | 0.4% |
| 200 | 10.729 | 10.425 | 6.517 | 0.000 | −0.187 | 0.000 | 8.837 | 0.387 | 9.224 | 0.6% |
| 300 | 7.448 | 7.314 | 4.410 | 0.000 | −0.116 | 0.000 | 5.855 | 0.536 | 6.391 | 1.0% |
| 400 | 5.821 | 5.723 | 3.399 | 0.000 | −0.084 | 0.000 | 4.360 | 0.621 | 4.981 | 1.3% |
| 500 | 4.858 | 4.770 | 2.808 | 0.000 | −0.066 | 0.000 | 3.473 | 0.672 | 4.145 | 1.7% |
| 600 | 4.220 | 4.136 | 2.420 | 0.000 | −0.055 | 0.000 | 2.887 | 0.704 | 3.592 | 2.1% |
| 750 | 3.581 | 3.501 | 2.037 | 0.000 | −0.045 | 0.000 | 2.305 | 0.735 | 3.040 | 2.6% |
| 900 | 3.154 | 3.076 | 1.787 | 0.000 | −0.038 | 0.000 | 1.919 | 0.753 | 2.672 | 3.1% |

At 300 K the principal values are 4.41, 7.31 and 7.45, and the terms between branches give 8% of the mean. From 300 to 600 K the mean goes as T to the power −0.83, where particles with a classical heat capacity would give −1. The value at 50 K hangs on few modes, and is the least sure.

With the heat capacity C, the mean conductivity gives the diffusivity κ/C, which sets how fast a change of temperature spreads, and the effusivity √(κC), which sets how much heat a surface takes up.

| T (K) | κ (W/(m K)) | C (MJ/(m³ K)) | Diffusivity (mm²/s) | Effusivity (W √s/(m² K)) |
| --- | --- | --- | --- | --- |
| 100 | 16.1 | 1.01 | 15.9 | 4030 |
| 300 | 6.39 | 2.33 | 2.74 | 3860 |
| 600 | 3.59 | 2.95 | 1.22 | 3250 |

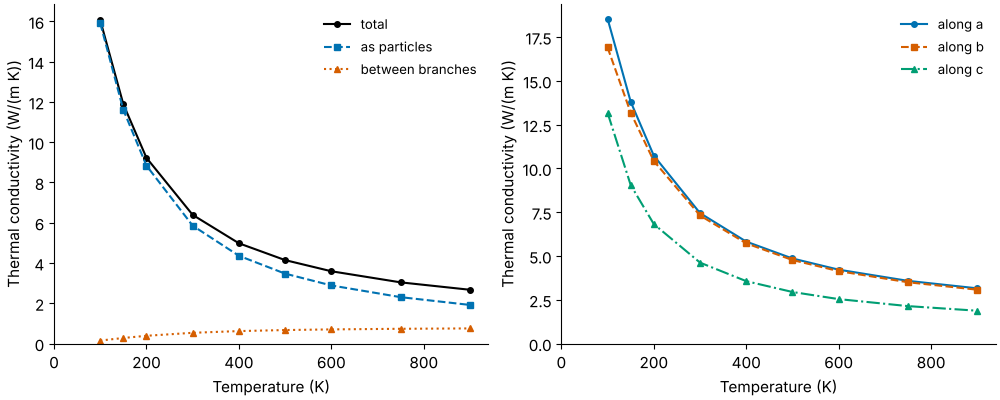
The lattice's thermal conductivity of S32, from the first run (on a mesh, with Lorentzian lines), as the mean over directions with its two parts (left), and in total along the conventional cell's axes (right).

### Which phonons carry it

| Frequency (THz) | Particle conductivity at 300 K (mW/(m K)) |
| --- | --- |
| 0.00 to 1.22 | 1219.7 |
| 1.22 to 2.43 | 630.6 |
| 2.43 to 3.65 | 604.5 |
| 3.65 to 4.87 | 1169.7 |
| 4.87 to 6.08 | 608.4 |
| 6.08 to 7.30 | 597.6 |
| 7.30 to 8.52 | 125.7 |
| 8.52 to 9.74 | 195.5 |
| 9.74 to 10.95 | 223.8 |
| 10.95 to 12.17 | 185.5 |
| 12.17 to 13.39 | 110.8 |
| 13.39 to 14.60 | 57.1 |
| 14.60 to 15.82 | 22.6 |
| 15.82 to 17.04 | 12.7 |
| 17.04 to 18.25 | 16.6 |
| 18.25 to 19.47 | 16.3 |
| 19.47 to 20.69 | 21.3 |
| 20.69 to 21.91 | 24.0 |
| 21.91 to 23.12 | 6.5 |
| 23.12 to 24.34 | 6.4 |

| Mean free path up to (nm) | Share of the particle conductivity |
| --- | --- |
| 0.48 | 0.3% |
| 0.96 | 1.1% |
| 1.9 | 3.3% |
| 3.9 | 10.5% |
| 7.7 | 27.1% |
| 15 | 48.0% |
| 31 | 75.4% |
| 62 | 84.5% |
| 124 | 90.2% |
| 247 | 97.7% |

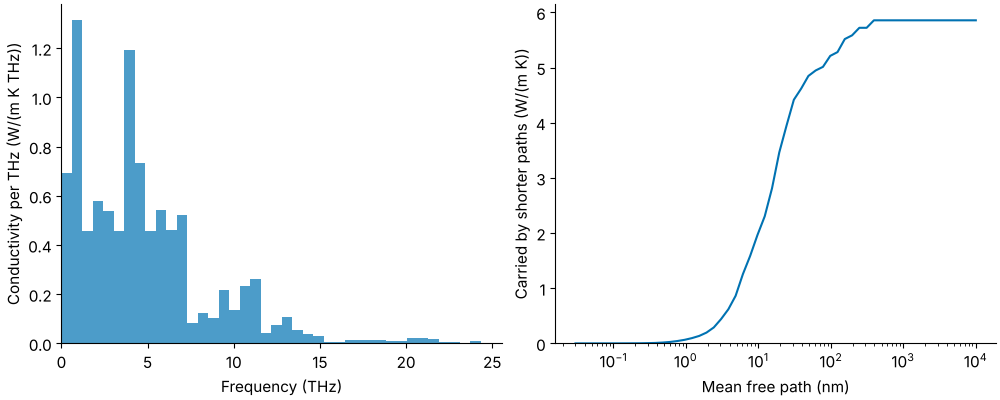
Which phonons of S32 carry the particle part of the conductivity at 300 K, by frequency (left) and accumulated over mean free path (right). Half of it comes from under 4.1 THz, and half from paths shorter than 16 nm.

Walls a distance L apart add a rate of about v/L to each mode. This is the mean conductivity with them, taking the terms between branches as unchanged, beside that of an isotopically pure crystal.

| T (K) | Large crystal | L = 10 nm | L = 30 nm | L = 100 nm | L = 1,000 nm | No isotopes |
| --- | --- | --- | --- | --- | --- | --- |
| 100 | 16.1 | 2.39 | 4.84 | 8.50 | 14.1 | 16.2 |
| 300 | 6.39 | 2.92 | 4.14 | 5.22 | 6.19 | 6.41 |
| 600 | 3.59 | 2.34 | 2.87 | 3.26 | 3.54 | 3.60 |

### Convergence

At 300 K, as means over directions in W/(m K):

| Run | Wave vectors | Range of the constants (Å) | As particles | Between branches | Total |
| --- | --- | --- | --- | --- | --- |
| Main | 180 | 4.99 | 5.855 | 0.536 | 6.391 |
| Coarser mesh | 80 | 4.99 | 4.841 | 0.603 | 5.444 |
| Coarser mesh and shorter range | 80 | 4.10 | 4.657 | 0.608 | 5.265 |

The bar below also uses the test against r²SCAN+rVV10 that was made for the thermal expansion, in which the potential's harmonic forces were 1.03 times DFT's, and its anharmonic ones 1.06 times.

The runs' differences give an error bar on the mean at 300 K. Where the finer mesh gives more, what a mesh misses is taken to go as its spacing. The particle part goes as the harmonic constants to the power 3.5, over the square of the cubic ones, and the coherence roughly as the root of the harmonic ones. Scaling each set to match DFT's forces gives the last two rows.

| Source | Arithmetic | Change (W/(m K)) |
| --- | --- | --- |
| Mesh, carried on to an endless one | (6.391 − 5.444)/(∛(180/80) − 1) | 3.051 |
| Range of the constants | 5.265 − 5.444 | −0.179 |
| The potential against DFT, in the particle part | 5.855 × (1.06²/1.03^3.5 − 1) | 0.077 |
| The potential against DFT, in the coherence | 0.536 × (1/√1.03 − 1) | −0.008 |

The root of the sum of their squares is 3.057 W/(m K).

A finite mesh misses the longest sound waves, and relaxation times treat collisions that keep the crystal momentum as if they resisted the flow. Both tend to make the value too low, and leaving out four-phonon scattering and defects makes it too high.

## The polymorph's values

At 300 K the mean is 6 ± 3 W/(m K). That bar is the mean's alone, and covers the mesh and the range of the third-order constants, and the potential's difference from DFT. It doesn't cover the harmonic supercell's size, four-phonon scattering, the shift of frequencies with temperature or defects, which may matter more.

At 300 K S32 conducts 7.45, 7.31 and 4.62 W/(m K) along its conventional axes a, b and c. Half of its particle part comes from mean free paths under 16 nm, and grains of 30 nm would bring the mean down to 4.14 W/(m K).

In S32 a coarser mesh changes the value at 300 K by −15%, so it isn't converged to better than that. With the force constants interpolated between the supercell's own wave vectors, S32 has imaginary modes down to 0.42i THz, which are left out of any sum that meets them. At q = (3/23, 1/23, 3/23) in the conventional cell's reciprocal axes, interpolation gives 0.42i THz, and a supercell that holds that wave vector gives 0.49 THz. So that mode is an artefact of the interpolation. False softness tends to overstate the atoms' thermal motion, and makes other values that hang on the lowest modes less sure. No separate long-range electric term is added to the phonons, so the splitting of longitudinal from transverse optical modes is missing at Γ and rough near it. The values are for a perfect crystal, and assume that the phase survives at each temperature.


